# Photoelasticity: Fe5Ni4O2F14, polymorph F1

The nominal charges in Fe5Ni4O2F14 are Fe +2, Ni +2, O -2 and F -1.

## Ordering F1-420 (P1)

It stands for 56% of the polymorph at 300 K. Its modes are its own, so what follows isn't averaged with other orderings.

The modes are from r²SCAN+rVV10 with a Hubbard U of 2.67 eV on Fe and 3.56 eV on Ni, and the response to a field from HSE06, in our DFT code. The log of the vibrations tells of the spins and the U.

A strain changes the refractive indices. The photoelastic tensor p is the slope of the inverse of ε∞ against the strain.

The relaxed cell was strained in each of the six ways, in both senses, with the atoms held at their fractional places. The stress in GPa, positive in tension, and the forces in eV/Å are from r²SCAN+rVV10 with a Hubbard U of 2.67 eV on Fe and 3.56 eV on Ni on a mesh of 5×5×2 k-points. ε∞ is from HSE06 on a mesh of 3×3×1. Shears are engineering strains, and tensors are listed as xx, yy, zz, yz, xz and xy. Our DFT code returned:

```
strain xx +1%
stress 1.8897 0.9280 1.0221 -0.0478 0.0425 0.0994
ε∞ 2.687503 2.745125 2.587887 0.013809 -0.016898 0.074697
F1 -0.02155 -0.02863 -0.01416
F2 0.01016 0.02564 -0.00346
F3 -0.00192 -0.01642 0.05489
F4 0.00301 0.02367 -0.01034
F5 0.01142 0.02449 -0.00056
F6 -0.01610 -0.02253 -0.01383
F7 0.01476 -0.01519 0.00334
F8 -0.00389 0.02192 0.00916
F9 -0.00729 -0.02588 0.00036
F10 -0.01604 -0.02053 0.01473
F11 0.01004 0.02499 0.00325
F12 0.01487 0.01437 -0.05537
F13 -0.01900 -0.02158 -0.00960
F14 0.01358 0.02304 0.00607
F15 -0.02953 -0.02225 -0.01482
F16 0.00940 0.02039 -0.01390
F17 0.01540 -0.02912 0.06729
F18 0.00705 0.01744 -0.01572
F19 0.00783 0.02323 -0.01267
F20 -0.00478 -0.02529 -0.00149
F21 0.01347 -0.01547 0.00546
F22 0.02154 0.02787 0.01297
F23 -0.00937 -0.02373 0.01336
F24 -0.00276 -0.02695 0.00124
F25 0.00618 0.02161 0.01322
F26 0.01429 0.01617 -0.05338
F27 -0.00628 -0.02435 -0.00253
F28 0.01401 0.02359 0.00821
Ni1 0.02712 0.01677 0.00497
Ni2 -0.01842 -0.02114 -0.00193
Ni3 -0.00110 -0.00118 -0.00659
Ni4 -0.00680 -0.02133 0.03019
Ni5 -0.00227 0.00108 0.00308
Ni6 -0.00273 0.00190 0.00023
Ni7 -0.01134 -0.00932 -0.01465
Ni8 -0.00392 -0.00146 -0.00057
Fe1 -0.00287 -0.02419 0.02133
Fe2 0.00016 -0.00207 0.00249
Fe3 0.00428 0.00056 0.00533
Fe4 0.00410 0.00164 -0.00620
Fe5 0.00800 0.01976 -0.03056
Fe6 0.00609 -0.00007 0.00154
Fe7 0.00488 0.03266 -0.00520
Fe8 -0.00197 0.00220 -0.00296
Fe9 0.00570 0.02361 -0.02706
Fe10 0.00201 0.00300 -0.00175
O1 -0.04962 0.03120 -0.02838
O2 0.01860 -0.04168 0.04282
O3 -0.04753 0.03021 -0.03303
O4 0.01913 -0.03260 0.05519

strain xx -1%
stress -2.0057 -0.9791 -1.0874 0.0578 -0.0466 -0.1148
ε∞ 2.692409 2.762510 2.608014 0.013321 -0.017809 0.073000
F1 0.02482 0.03178 0.01643
F2 -0.01283 -0.03040 0.00355
F3 0.00334 0.01798 -0.05880
F4 -0.00502 -0.02797 0.00947
F5 -0.01252 -0.02865 0.00171
F6 0.01838 0.02684 0.01450
F7 -0.01276 0.02227 -0.00199
F8 0.00386 -0.02517 -0.00903
F9 0.00991 0.02992 -0.00069
F10 0.01880 0.02473 -0.01586
F11 -0.01228 -0.02991 -0.00363
F12 -0.01567 -0.01950 0.06177
F13 0.02230 0.02623 0.01060
F14 -0.01591 -0.02684 -0.00586
F15 0.03193 0.02447 0.01674
F16 -0.01091 -0.02419 0.01528
F17 -0.01495 0.03460 -0.07000
F18 -0.00897 -0.02209 0.01729
F19 -0.00968 -0.02809 0.01340
F20 0.00700 0.02940 0.00212
F21 -0.01278 0.01860 -0.00518
F22 -0.02550 -0.03328 -0.01315
F23 0.01157 0.02807 -0.01394
F24 0.00434 0.03008 -0.00091
F25 -0.00836 -0.02643 -0.01436
F26 -0.01532 -0.01721 0.05570
F27 0.00703 0.02985 0.00180
F28 -0.01756 -0.02810 -0.00857
Ni1 -0.02772 -0.01652 -0.00672
Ni2 0.02083 0.02420 -0.00353
Ni3 0.00118 0.00156 0.00650
Ni4 0.00790 0.02253 -0.03307
Ni5 0.00190 -0.00172 -0.00242
Ni6 0.00357 -0.00199 -0.00024
Ni7 0.01291 0.01189 0.01159
Ni8 0.00340 0.00198 -0.00124
Fe1 0.00496 0.02678 -0.02688
Fe2 0.00017 0.00203 -0.00288
Fe3 -0.00459 0.00005 -0.00724
Fe4 -0.00498 0.00007 0.00607
Fe5 -0.00848 -0.02561 0.03420
Fe6 -0.00735 -0.00016 -0.00161
Fe7 -0.00601 -0.03798 0.00379
Fe8 0.00261 -0.00286 0.00384
Fe9 -0.00196 -0.02465 0.02652
Fe10 -0.00271 -0.00326 0.00187
O1 0.05072 -0.03246 0.03563
O2 -0.02283 0.04224 -0.04551
O3 0.04737 -0.03133 0.04020
O4 -0.02320 0.03824 -0.05729

strain yy +1%
stress 0.9281 2.1146 0.9913 0.0325 0.0114 0.0972
ε∞ 2.682289 2.753903 2.589716 0.013005 -0.017265 0.073975
F1 0.00103 0.04056 -0.03856
F2 -0.00544 -0.02009 -0.02295
F3 -0.00226 0.02815 0.04157
F4 -0.01240 -0.00929 -0.01934
F5 -0.00148 -0.02902 -0.02164
F6 -0.00220 0.02213 -0.03135
F7 0.00368 0.02722 0.02428
F8 -0.00076 -0.03220 0.03211
F9 0.00358 0.02961 0.02118
F10 -0.00275 0.02562 0.03185
F11 -0.00455 -0.01743 0.02110
F12 0.00111 -0.01450 -0.04348
F13 0.00101 0.02689 -0.02636
F14 -0.00144 -0.03546 0.02646
F15 -0.00277 0.02450 -0.03417
F16 0.00098 -0.03506 -0.03186
F17 0.01233 0.01916 0.04943
F18 0.00546 -0.01526 -0.02542
F19 0.00229 -0.03187 -0.02894
F20 0.00381 0.03591 -0.02415
F21 -0.00193 0.04106 0.04013
F22 0.00102 -0.03349 0.03824
F23 -0.00187 0.02888 0.02907
F24 0.00633 0.03280 0.02559
F25 0.00073 -0.03532 0.03152
F26 0.00263 -0.03240 -0.04541
F27 0.00494 0.03299 -0.02676
F28 -0.00322 -0.02416 0.02454
Ni1 0.00257 -0.02904 0.00349
Ni2 0.00000 0.03760 0.00075
Ni3 0.00307 0.00063 -0.00053
Ni4 0.00502 0.01790 0.01285
Ni5 0.00440 -0.00071 -0.00373
Ni6 0.00052 -0.00423 0.00744
Ni7 -0.00245 0.02831 -0.01112
Ni8 -0.00464 -0.00850 0.00415
Fe1 0.00639 0.02855 0.01402
Fe2 0.00014 0.00128 0.00198
Fe3 -0.00301 -0.00300 -0.00500
Fe4 -0.00430 0.00751 0.00579
Fe5 0.00812 -0.02274 -0.00384
Fe6 0.00376 0.00787 -0.00568
Fe7 0.00293 -0.04101 -0.00720
Fe8 -0.00145 0.00062 -0.00094
Fe9 -0.00125 -0.01976 -0.00251
Fe10 -0.00150 -0.00428 0.00349
O1 -0.02474 -0.00060 -0.04288
O2 0.01513 -0.02492 0.01782
O3 -0.03492 0.00950 -0.01969
O4 0.01834 -0.03086 0.01463

strain yy -1%
stress -0.9788 -2.2566 -1.0563 -0.0568 -0.0193 -0.1072
ε∞ 2.697687 2.753907 2.606187 0.014117 -0.017457 0.073796
F1 -0.00030 -0.04937 0.04543
F2 0.00556 0.02636 0.02703
F3 0.00350 -0.03539 -0.04566
F4 0.01294 0.01552 0.02222
F5 0.00288 0.03628 0.02662
F6 0.00195 -0.02867 0.03597
F7 -0.00234 -0.03082 -0.02771
F8 0.00157 0.04009 -0.03673
F9 -0.00364 -0.03699 -0.02513
F10 0.00285 -0.03246 -0.03675
F11 0.00512 0.02335 -0.02530
F12 -0.00168 0.01679 0.04914
F13 -0.00198 -0.03337 0.03038
F14 0.00126 0.04464 -0.03109
F15 0.00136 -0.03227 0.03951
F16 -0.00061 0.04342 0.03751
F17 -0.01181 -0.02392 -0.05153
F18 -0.00508 0.02218 0.03004
F19 -0.00189 0.03887 0.03334
F20 -0.00367 -0.04439 0.02929
F21 0.00207 -0.04947 -0.04539
F22 -0.00155 0.03982 -0.04265
F23 0.00196 -0.03621 -0.03337
F24 -0.00668 -0.04199 -0.03000
F25 -0.00134 0.04257 -0.03691
F26 -0.00226 0.03953 0.04902
F27 -0.00603 -0.03995 0.03114
F28 0.00366 0.03055 -0.02814
Ni1 -0.00240 0.03434 -0.00488
Ni2 0.00227 -0.03953 -0.00592
Ni3 -0.00332 -0.00058 0.00022
Ni4 -0.00549 -0.02223 -0.01470
Ni5 -0.00487 -0.00006 0.00423
Ni6 0.00007 0.00398 -0.00795
Ni7 0.00291 -0.03056 0.00765
Ni8 0.00427 0.00970 -0.00584
Fe1 -0.00555 -0.03137 -0.01854
Fe2 0.00031 -0.00176 -0.00215
Fe3 0.00301 0.00407 0.00477
Fe4 0.00356 -0.00647 -0.00751
Fe5 -0.00873 0.02143 0.00568
Fe6 -0.00463 -0.00863 0.00543
Fe7 -0.00427 0.04230 0.00601
Fe8 0.00192 -0.00118 0.00163
Fe9 0.00556 0.02544 0.00105
Fe10 0.00091 0.00520 -0.00390
O1 0.02591 0.00463 0.04940
O2 -0.01919 0.02087 -0.01804
O3 0.03486 -0.00633 0.02542
O4 -0.02299 0.03207 -0.01242

strain zz +1%
stress 1.0214 0.9928 1.4908 0.0156 -0.0060 -0.0459
ε∞ 2.679190 2.743610 2.593590 0.013515 -0.017310 0.074225
F1 0.00698 -0.00191 -0.02834
F2 -0.01016 0.00916 -0.01468
F3 -0.00788 0.00350 0.06382
F4 -0.00046 0.00892 -0.01972
F5 -0.01202 0.00849 0.00725
F6 0.00060 -0.00331 -0.01076
F7 0.00548 0.01171 0.01724
F8 -0.00479 -0.00147 0.01838
F9 0.01353 -0.00832 -0.00468
F10 -0.00014 -0.00245 0.01061
F11 -0.00838 0.00700 0.01181
F12 0.01161 -0.00387 -0.05845
F13 0.00743 -0.00644 -0.00688
F14 -0.00970 0.00483 0.00685
F15 0.00260 -0.00437 -0.02253
F16 -0.00266 -0.00095 -0.01016
F17 -0.00358 0.00426 0.06107
F18 0.01359 0.00166 -0.02004
F19 -0.00799 0.00429 0.00022
F20 0.01107 -0.00464 -0.00906
F21 0.00024 0.01892 0.01500
F22 -0.00154 0.00505 0.02766
F23 0.00612 -0.00487 0.00228
F24 0.01211 -0.00585 0.01491
F25 -0.00302 -0.00279 0.01091
F26 0.00273 -0.00509 -0.05564
F27 0.01177 -0.00457 -0.01146
F28 -0.00986 0.00827 0.01293
Ni1 0.03763 -0.01848 0.02165
Ni2 -0.03604 0.02280 -0.00910
Ni3 0.00235 -0.00400 -0.00782
Ni4 0.01181 -0.00748 -0.04428
Ni5 -0.00203 -0.00464 -0.00050
Ni6 -0.00063 -0.00195 0.00640
Ni7 -0.03251 0.02083 -0.01400
Ni8 -0.00833 0.00068 0.00627
Fe1 0.02057 -0.00180 -0.05173
Fe2 -0.00049 -0.00056 -0.00171
Fe3 0.00336 0.00473 -0.00154
Fe4 0.00226 0.00390 0.00204
Fe5 -0.00066 0.01317 0.03600
Fe6 -0.00198 0.00558 0.00514
Fe7 0.03600 -0.02887 0.04075
Fe8 0.00011 0.00051 -0.00102
Fe9 -0.01013 0.02618 0.05985
Fe10 0.00554 -0.00074 -0.00904
O1 -0.05050 0.01857 -0.06509
O2 0.01854 -0.04974 0.03169
O3 -0.04214 0.01107 -0.04637
O4 0.02357 -0.04492 0.03384

strain zz -1%
stress -1.0876 -1.0538 -1.5216 -0.0218 0.0013 0.0495
ε∞ 2.700771 2.764112 2.602482 0.013617 -0.017391 0.073527
F1 -0.00710 0.00125 0.03011
F2 0.01076 -0.01063 0.01457
F3 0.01081 -0.00692 -0.06481
F4 -0.00004 -0.00872 0.01981
F5 0.01515 -0.00959 -0.00790
F6 -0.00159 0.00443 0.01001
F7 -0.00444 -0.00855 -0.01629
F8 0.00642 0.00178 -0.01788
F9 -0.01504 0.00932 0.00593
F10 -0.00053 0.00367 -0.01007
F11 0.00950 -0.00843 -0.01158
F12 -0.01410 0.00294 0.06121
F13 -0.00879 0.00812 0.00604
F14 0.01128 -0.00466 -0.00563
F15 -0.00421 0.00357 0.02312
F16 0.00413 0.00066 0.01006
F17 0.00627 -0.00491 -0.05979
F18 -0.01298 -0.00136 0.01991
F19 0.00969 -0.00568 -0.00106
F20 -0.01222 0.00510 0.00900
F21 -0.00009 -0.01952 -0.01468
F22 0.00128 -0.00636 -0.02745
F23 -0.00731 0.00568 -0.00141
F24 -0.01356 0.00519 -0.01433
F25 0.00346 0.00175 -0.01071
F26 -0.00389 0.00879 0.05551
F27 -0.01422 0.00584 0.01039
F28 0.01049 -0.00975 -0.01225
Ni1 -0.04056 0.02221 -0.02620
Ni2 0.04159 -0.02357 0.00667
Ni3 -0.00261 0.00452 0.00782
Ni4 -0.01324 0.00711 0.04656
Ni5 0.00189 0.00453 0.00095
Ni6 0.00104 0.00206 -0.00654
Ni7 0.03600 -0.02214 0.01272
Ni8 0.00817 -0.00009 -0.00785
Fe1 -0.02128 0.00259 0.05169
Fe2 0.00096 0.00025 0.00174
Fe3 -0.00357 -0.00481 0.00062
Fe4 -0.00336 -0.00277 -0.00307
Fe5 0.00107 -0.01789 -0.03741
Fe6 0.00225 -0.00659 -0.00663
Fe7 -0.03997 0.02898 -0.04605
Fe8 0.00028 -0.00094 0.00158
Fe9 0.01591 -0.02679 -0.06677
Fe10 -0.00672 0.00100 0.00978
O1 0.05480 -0.02014 0.07004
O2 -0.02534 0.05036 -0.03125
O3 0.04379 -0.01239 0.05248
O4 -0.03020 0.05152 -0.03072

strain yz +2%
stress -0.1511 0.0198 -0.0087 1.3784 -0.3232 0.0620
ε∞ 2.690606 2.753773 2.598899 0.018377 -0.018455 0.073629
F1 -0.06112 -0.07271 0.01005
F2 -0.06773 -0.03944 0.03524
F3 -0.01212 0.06308 -0.01224
F4 -0.06107 -0.01842 0.03542
F5 -0.06085 -0.03012 0.02829
F6 -0.05098 -0.04442 -0.02149
F7 0.03946 0.02331 0.00354
F8 0.05717 0.04675 0.00018
F9 0.06436 0.02914 -0.02743
F10 0.04721 0.04395 -0.02284
F11 0.06504 0.03816 0.02870
F12 -0.00432 -0.05102 0.01232
F13 -0.07223 -0.04643 -0.03380
F14 0.05618 0.05887 0.00307
F15 -0.05230 -0.06216 -0.01076
F16 -0.05308 -0.04519 0.00377
F17 -0.02175 0.07095 -0.01363
F18 -0.02434 -0.00985 -0.00332
F19 -0.04629 -0.02109 0.02331
F20 -0.06579 -0.04781 -0.00623
F21 0.02700 0.04003 0.02120
F22 0.07205 0.06690 0.01937
F23 0.04791 0.02076 -0.02194
F24 0.06266 0.04369 -0.00936
F25 0.05390 0.04722 -0.00028
F26 0.00276 -0.05671 -0.00187
F27 -0.05696 -0.05741 -0.00296
F28 0.07485 0.04193 0.03836
Ni1 0.00352 0.00394 -0.06352
Ni2 -0.00731 0.02253 0.06070
Ni3 0.00258 -0.00396 -0.00966
Ni4 -0.03025 0.02433 -0.02130
Ni5 0.00282 -0.00914 -0.00908
Ni6 -0.00132 0.01900 -0.00725
Ni7 -0.02360 -0.00181 0.05710
Ni8 -0.02016 0.01708 0.00125
Fe1 -0.02528 0.02636 -0.00487
Fe2 -0.00347 0.00544 -0.00271
Fe3 0.00648 -0.00892 0.00352
Fe4 0.00180 0.01232 0.00267
Fe5 0.02396 -0.02798 0.04682
Fe6 -0.00596 -0.01799 0.01136
Fe7 0.00812 -0.02261 -0.06022
Fe8 0.00371 -0.00528 0.00185
Fe9 0.05322 -0.01897 0.05690
Fe10 0.00067 0.01330 -0.00617
O1 0.02583 -0.09830 0.01250
O2 0.00016 0.06800 -0.08168
O3 0.02240 -0.08387 0.04066
O4 0.00243 0.05459 -0.10358

strain yz -2%
stress 0.0586 -0.1562 -0.0846 -1.3801 0.3188 -0.0580
ε∞ 2.689635 2.754496 2.597526 0.008655 -0.016160 0.074548
F1 0.06011 0.06561 -0.00414
F2 0.07019 0.04079 -0.03395
F3 0.01374 -0.06928 0.00487
F4 0.06199 0.01251 -0.04003
F5 0.06320 0.03284 -0.03109
F6 0.05039 0.04145 0.02266
F7 -0.04282 -0.02588 -0.00434
F8 -0.05505 -0.04042 -0.00305
F9 -0.06476 -0.03287 0.03040
F10 -0.04747 -0.04663 0.02124
F11 -0.06264 -0.03702 -0.02985
F12 0.00263 0.05114 -0.00346
F13 0.06788 0.04868 0.03360
F14 -0.04800 -0.05815 -0.00116
F15 0.05026 0.05715 0.01436
F16 0.05456 0.05019 -0.00059
F17 0.02404 -0.07455 0.00890
F18 0.01819 0.00756 0.00968
F19 0.04903 0.01986 -0.02639
F20 0.06306 0.04341 0.00821
F21 -0.02967 -0.04665 -0.02229
F22 -0.07276 -0.06235 -0.02326
F23 -0.05017 -0.01950 0.02489
F24 -0.06583 -0.04911 0.00736
F25 -0.05320 -0.04265 -0.00245
F26 -0.00328 0.06387 0.00792
F27 0.04684 0.05770 0.00153
F28 -0.07079 -0.04376 -0.03786
Ni1 -0.00322 -0.00113 0.05932
Ni2 0.00861 -0.02838 -0.06356
Ni3 -0.00608 0.00736 0.01084
Ni4 0.02796 -0.02555 0.02502
Ni5 -0.00349 0.00958 0.00973
Ni6 0.00164 -0.01781 0.00574
Ni7 0.02621 0.00329 -0.05620
Ni8 0.02618 -0.01940 -0.00524
Fe1 0.02307 -0.03335 0.00700
Fe2 0.00341 -0.00545 0.00233
Fe3 -0.00563 0.00882 -0.00379
Fe4 -0.00296 -0.01093 -0.00474
Fe5 -0.02465 0.02515 -0.04961
Fe6 0.00632 0.01590 -0.00982
Fe7 -0.01288 0.02620 0.04913
Fe8 -0.00320 0.00459 -0.00079
Fe9 -0.04569 0.01962 -0.06607
Fe10 -0.00380 -0.01224 0.00661
O1 -0.01989 0.11115 0.00451
O2 -0.00465 -0.06661 0.08131
O3 -0.01080 0.09146 -0.04078
O4 -0.00609 -0.04618 0.10732

strain xz +2%
stress 0.0135 -0.0102 -0.0592 -0.3197 1.6681 -0.1232
ε∞ 2.690704 2.754279 2.598284 0.012720 -0.011980 0.075006
F1 0.00008 -0.06081 0.02592
F2 0.01650 -0.07308 -0.02494
F3 0.06640 -0.00864 -0.00742
F4 0.01547 -0.05340 0.00048
F5 0.03251 -0.06603 -0.04925
F6 0.00313 -0.05311 0.01217
F7 -0.03013 0.04126 0.01797
F8 -0.01286 0.04885 -0.02562
F9 -0.03454 0.06924 0.05146
F10 0.00032 0.05508 0.01425
F11 -0.01562 0.06337 -0.02241
F12 -0.07710 -0.00623 -0.00374
F13 -0.00890 -0.05674 0.01459
F14 -0.01081 0.05746 -0.03736
F15 -0.00745 -0.05872 0.00934
F16 0.00462 -0.05165 -0.02573
F17 0.08830 -0.01216 -0.00056
F18 -0.00905 -0.03458 0.00363
F19 0.02841 -0.04917 -0.04423
F20 0.02021 -0.05861 0.03612
F21 -0.03120 0.02806 0.01593
F22 0.00532 0.06718 0.00032
F23 -0.02736 0.05024 0.04076
F24 -0.02634 0.06590 0.04373
F25 -0.00641 0.04411 -0.02481
F26 -0.05402 0.01278 -0.01094
F27 0.01777 -0.05749 0.03914
F28 0.00449 0.05796 -0.01650
Ni1 -0.02244 0.00785 0.09713
Ni2 0.03093 -0.00678 -0.09635
Ni3 -0.02314 0.00466 0.00761
Ni4 0.07203 -0.02220 0.04066
Ni5 0.00755 0.00402 -0.00401
Ni6 0.00076 0.00123 -0.00405
Ni7 0.00344 -0.02804 -0.08976
Ni8 0.01030 -0.01561 -0.02064
Fe1 0.06084 -0.02585 0.05077
Fe2 0.00755 -0.00373 -0.00108
Fe3 0.01149 0.00105 0.00225
Fe4 -0.01462 0.01122 0.00658
Fe5 -0.05135 0.02290 -0.01089
Fe6 -0.00021 -0.01421 -0.01425
Fe7 -0.03091 -0.00240 0.09029
Fe8 -0.00669 0.00400 0.00120
Fe9 -0.04653 0.05121 -0.03483
Fe10 -0.00246 0.00578 0.01216
O1 -0.08097 0.02103 -0.09570
O2 0.08714 0.00059 0.04848
O3 -0.07989 0.01409 -0.05699
O4 0.11540 0.00817 0.03906

strain xz -2%
stress -0.1644 -0.0716 -0.0447 0.3227 -1.6820 0.1345
ε∞ 2.689722 2.754085 2.598255 0.014468 -0.022790 0.072931
F1 0.00038 0.06562 -0.02558
F2 -0.01499 0.06603 0.02278
F3 -0.06359 0.00763 0.00186
F4 -0.01421 0.04664 -0.00279
F5 -0.02906 0.06069 0.04379
F6 -0.00370 0.05884 -0.01439
F7 0.02687 -0.03420 -0.01424
F8 0.01605 -0.05391 0.02864
F9 0.03229 -0.06379 -0.04515
F10 -0.00021 -0.04952 -0.01264
F11 0.01784 -0.07042 0.02479
F12 0.07387 0.00251 0.01200
F13 0.00339 0.06541 -0.01924
F14 0.01423 -0.06208 0.04136
F15 0.00693 0.06405 -0.00930
F16 -0.00297 0.04723 0.02373
F17 -0.08588 0.01514 -0.00310
F18 0.00935 0.02919 -0.00458
F19 -0.02293 0.04552 0.03815
F20 -0.02261 0.06447 -0.03968
F21 0.02682 -0.02535 -0.01246
F22 -0.00570 -0.07438 0.00039
F23 0.02283 -0.04709 -0.03486
F24 0.02320 -0.06121 -0.03973
F25 0.00747 -0.04942 0.02744
F26 0.05279 -0.01178 0.01411
F27 -0.02292 0.06403 -0.04339
F28 0.00053 -0.06679 0.02117
Ni1 0.01688 -0.00554 -0.10415
Ni2 -0.02339 0.00757 0.09588
Ni3 0.02099 -0.00340 -0.00603
Ni4 -0.07325 0.02620 -0.03997
Ni5 -0.00671 -0.00423 0.00410
Ni6 -0.00026 -0.00138 0.00287
Ni7 -0.00006 0.02731 0.09068
Ni8 -0.00674 0.01551 0.01798
Fe1 -0.06434 0.02998 -0.05199
Fe2 -0.00719 0.00375 0.00083
Fe3 -0.01273 -0.00109 -0.00392
Fe4 0.01151 -0.00975 -0.00741
Fe5 0.05242 -0.03377 0.01352
Fe6 0.00067 0.01182 0.01287
Fe7 0.02484 0.00126 -0.09903
Fe8 0.00725 -0.00489 -0.00027
Fe9 0.05398 -0.05471 0.03128
Fe10 0.00039 -0.00444 -0.01068
O1 0.08785 -0.02565 0.10781
O2 -0.09324 0.00623 -0.05472
O3 0.08515 -0.01741 0.06908
O4 -0.12013 0.00363 -0.04784

strain xy +2%
stress 0.1774 0.1736 -0.1223 0.0623 -0.1315 1.0851
ε∞ 2.694425 2.756710 2.601965 0.013449 -0.016591 0.079534
F1 -0.04919 0.00491 -0.05679
F2 0.05588 0.00446 -0.05113
F3 -0.03677 -0.00008 -0.02751
F4 0.05962 -0.01652 -0.05908
F5 0.05203 -0.00231 -0.04639
F6 -0.05530 0.00003 -0.04128
F7 -0.03978 0.00343 0.03435
F8 0.04592 -0.01098 0.04632
F9 -0.05214 0.00381 0.05062
F10 -0.05179 -0.00143 0.03877
F11 0.05596 0.00520 0.04864
F12 0.05302 0.00090 0.02469
F13 -0.04761 -0.00862 -0.04454
F14 0.03804 0.00079 0.04237
F15 -0.05511 -0.01018 -0.04846
F16 0.04329 -0.00710 -0.04150
F17 -0.05733 0.00877 -0.03283
F18 0.03610 -0.01423 -0.02960
F19 0.05740 -0.00967 -0.03757
F20 -0.03964 0.00492 -0.04599
F21 -0.04761 0.01026 0.03095
F22 0.06490 0.00827 0.06071
F23 -0.05827 0.01088 0.03874
F24 -0.04097 0.00791 0.04869
F25 0.04314 -0.00767 0.04062
F26 0.02618 -0.00347 0.02577
F27 -0.03974 0.00397 -0.04379
F28 0.04973 0.00763 0.04722
Ni1 0.04270 0.00578 -0.00763
Ni2 -0.04319 -0.00894 -0.00360
Ni3 -0.00286 0.00400 0.00238
Ni4 -0.04636 0.01134 -0.02406
Ni5 -0.00007 0.00854 0.00279
Ni6 0.00499 -0.00145 0.00210
Ni7 -0.02429 0.00718 -0.01329
Ni8 -0.00103 -0.00819 -0.01872
Fe1 -0.04502 -0.00200 -0.02734
Fe2 -0.00364 -0.00117 -0.00392
Fe3 -0.00794 -0.01240 0.00338
Fe4 -0.00436 -0.00494 0.00886
Fe5 0.04202 0.03066 0.03244
Fe6 -0.00799 0.00905 -0.00378
Fe7 0.07518 -0.01008 -0.02885
Fe8 0.00517 -0.00174 0.00420
Fe9 0.04199 0.00284 0.04825
Fe10 0.00333 -0.00841 -0.00280
O1 0.03098 -0.00576 0.04924
O2 -0.05146 0.01740 -0.01213
O3 0.05018 -0.03534 0.02713
O4 -0.06833 0.00979 -0.00668

strain xy -2%
stress -0.2508 -0.2343 0.0688 -0.0595 0.1261 -1.0902
ε∞ 2.686008 2.751579 2.594270 0.013646 -0.018152 0.068397
F1 0.05240 -0.00338 0.05883
F2 -0.05814 -0.00788 0.05191
F3 0.03555 -0.00013 0.02189
F4 -0.06205 0.01317 0.05911
F5 -0.05093 0.00018 0.04706
F6 0.05771 0.00383 0.04188
F7 0.04212 0.00259 -0.03360
F8 -0.04633 0.00895 -0.04631
F9 0.05243 -0.00172 -0.05038
F10 0.05477 0.00522 -0.03994
F11 -0.05799 -0.00892 -0.04957
F12 -0.05179 -0.00471 -0.01726
F13 0.04658 0.01237 0.04413
F14 -0.03949 -0.00237 -0.04224
F15 0.05822 0.01125 0.05128
F16 -0.04480 0.00482 0.04263
F17 0.05492 -0.00529 0.02841
F18 -0.03855 0.01172 0.03156
F19 -0.05617 0.00835 0.03353
F20 0.04108 -0.00246 0.04615
F21 0.04944 -0.00726 -0.03162
F22 -0.06960 -0.01231 -0.06195
F23 0.05752 -0.00994 -0.03453
F24 0.04146 -0.00656 -0.04782
F25 -0.04564 0.00465 -0.04147
F26 -0.02328 0.00482 -0.02122
F27 0.03941 -0.00074 0.04295
F28 -0.04863 -0.01105 -0.04630
Ni1 -0.04129 -0.00507 0.00738
Ni2 0.04379 0.01093 -0.00258
Ni3 0.00048 -0.00347 -0.00175
Ni4 0.04536 -0.01051 0.02200
Ni5 -0.00029 -0.00857 -0.00287
Ni6 -0.00515 0.00164 -0.00185
Ni7 0.02403 -0.00467 0.00817
Ni8 0.00377 0.00930 0.01688
Fe1 0.04561 0.00352 0.02382
Fe2 0.00350 0.00096 0.00356
Fe3 0.00854 0.01160 -0.00391
Fe4 0.00287 0.00552 -0.01049
Fe5 -0.04157 -0.03369 -0.03221
Fe6 0.00704 -0.01044 0.00395
Fe7 -0.07609 0.00599 0.03038
Fe8 -0.00417 0.00103 -0.00318
Fe9 -0.03543 -0.00259 -0.05046
Fe10 -0.00337 0.00853 0.00208
O1 -0.02874 0.00381 -0.04361
O2 0.04715 -0.01819 0.01040
O3 -0.04979 0.03293 -0.02107
O4 0.06350 -0.00572 0.00825
```

For the strain xx, ε∞ xx has the slope (2.687503 − 2.692409)/0.02 = -0.2453. The slope of the inverse is −ε∞⁻¹ (slope) ε∞⁻¹. Here and for the indices, ε∞ is the unstrained one of the permittivity's run, from a mesh of 3×3×1, whose xx, yy, zz, yz, xz and xy are 2.6897, 2.7536, 2.5977, 0.0136, -0.0174, 0.0738. With the light's pairs xx, yy, zz, yz, xz and xy as rows and the strains as columns, and averaged over the symmetry, p with the atoms held is:

```
 0.035   0.107   0.150  -0.003  -0.004  -0.027
 0.115   0.000   0.136   0.003   0.000  -0.015
 0.149   0.122   0.066  -0.005  -0.001  -0.029
-0.005   0.007   0.000  -0.034   0.007   0.001
-0.005   0.000   0.001   0.009  -0.039  -0.006
-0.016  -0.004  -0.012   0.003  -0.007  -0.036
```

The strain's forces shift the atoms by the inverse of the force constants times those forces, and the Raman tensors turn the shifts into a further change of ε∞, 4π/V times their product. That adds:

```
 0.024   0.046   0.039   0.010  -0.005   0.005
 0.036   0.020   0.036  -0.001  -0.005   0.002
 0.012   0.030   0.041   0.002  -0.003   0.010
-0.005  -0.005  -0.002  -0.006  -0.003  -0.001
 0.008   0.005   0.000  -0.005  -0.005   0.000
-0.008  -0.007  -0.005   0.001   0.002  -0.009
```

So the whole tensor is:

```
 0.059   0.153   0.188   0.006  -0.009  -0.022
 0.151   0.020   0.172   0.001  -0.005  -0.013
 0.161   0.152   0.107  -0.003  -0.004  -0.018
-0.010   0.002  -0.003  -0.040   0.004   0.000
 0.003   0.005   0.001   0.004  -0.044  -0.006
-0.024  -0.011  -0.017   0.004  -0.005  -0.046
```

The strain zz was repeated from a mesh of 4×4×1, which returned these values of ε∞ for its two senses:

```
2.681248 2.745479 2.594020 0.013222 -0.017692 0.074582
2.702849 2.765972 2.602933 0.013303 -0.017796 0.073889
```

Its largest entry is p₁₃ = 0.188. The tests of the frequencies move the ions' part by up to 0.0001, and an error of 1% in every Raman tensor, half of the largest change that the finer mesh made in a tensor's square, by up to 0.0004. That repeat moves its column by up to 0.0002. In quadrature, and rounded up, that is ±0.001. The cutoff and the size of the strains weren't tested.

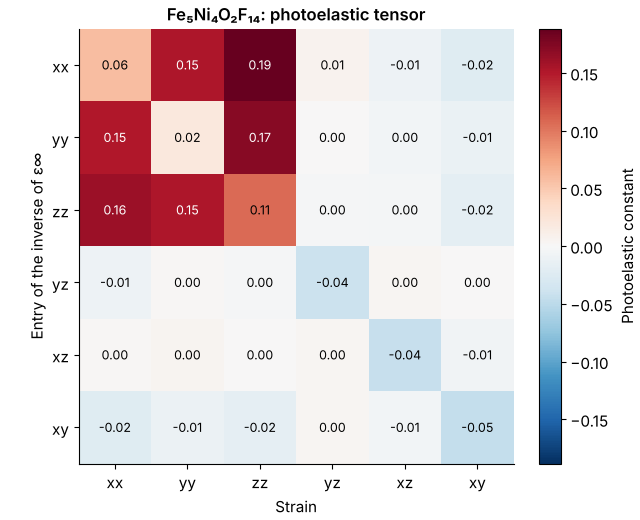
The photoelastic constants of ordering F1-420 (P1), with the atoms free: the change of each entry of the inverse of ε∞ for each strain.

The same stresses and forces give the elastic constants in GPa, with the atoms free:

```
159.6   87.4   83.0   -7.4    6.4    7.4
 87.4  176.7   76.5    1.6    5.3    8.7
 83.0   76.5  110.3    1.0    0.0   -6.7
 -7.4    1.6    1.0   41.9  -16.5    1.8
  6.4    5.3    0.0  -16.5   57.5   -5.2
  7.4    8.7   -6.7    1.8   -5.2   40.9
```

Their inverse gives the strains for a pressure of 1 GPa as -0.1929, -0.2008, -0.6233, 0.0041, 0.0400, -0.0200%. Through p, ε∞ then changes by 0.01146, 0.01056 and 0.00865 along x, y and z, and over 2n that is 0.00349, 0.00318 and 0.00268 in the index for each GPa.

Sound bends light in proportion to n⁶p²/ρv³. The density ρ is 4692 kg/m³, and the speed v of a compression along each axis, taken as √(C/ρ) with that axis's own constant, is 5833, 6137 and 4849 m/s. With the light's polarisation as rows and the sound's direction as columns, the figures in 10⁻¹⁵ s³/kg are:

```
0.07  0.42  1.29
0.51  0.01  1.15
0.49  0.37  0.38
```

That leaves out the coupling to shear waves along an axis of low symmetry.

The error bars are numerical, and rounded up. They leave out the functional's own error, which is usually the larger, and all effects of temperature.

```
Our DFT code, r²SCAN+rVV10+U with spin, the stress and forces of a strained cell: 50 atoms (P1 at rest), 5×5×2 k-points, 500 eV, 93 s (median of 12 runs) on one NVIDIA GB200 GPU
Our DFT code, HSE06 with spin, ε∞ of a strained cell: 50 atoms (P1 at rest), 3×3×1 k-points, 500 eV, 8.1 min (median of 12 runs) on one NVIDIA GB200 GPU
Our DFT code, HSE06 with spin, ε∞ of a strained cell, from a finer mesh: 50 atoms (P1 at rest), 4×4×1 k-points, 500 eV, 10.5 min (median of 2 runs) on one NVIDIA GB200 GPU
```
